# Charges and bonding: CaNi5Sn3, polymorph S1

CaNi5Sn3 is treated as an alloy, with no charges.

It is one ordered structure, in space group P-62m.

Bader's analysis divides space at the surfaces across which the electron density has no gradient, so that each nucleus has a basin. The basins were found in the density of all electrons, rebuilt from the projector-augmented waves, with the weights of Yu and Trinkle in critic2. The smooth valence density was then added up in them, since a grid can't resolve the cusps at the nuclei.

The cell has 18 atoms, and these vectors in Å, which fix the axes x, y and z and all fractional coordinates: a₁ = (0.0000, 0.0000, 4.1997); a₂ = (8.9611, 0.0000, 0.0000); a₃ = (-4.4805, 7.7605, 0.0000). The density is that of r²SCAN+rVV10 in VASP at 600 eV, on an 8×5×5 mesh of k-points, and is tabulated on a grid of 72×150×150 points.

```
       N       E                     dE             d eps       ncg     rms          rms(c)
DAV:   1    -0.303640024838E+03   -0.30364E+03   -0.20766E+01 15928   0.101E+02    0.167E+01
DAV:   2    -0.314236917117E+03   -0.10597E+02   -0.55381E+01 14272   0.278E+02    0.619E+01
DAV:   3    -0.305561370059E+03    0.86755E+01   -0.64512E+01 14008   0.166E+02    0.243E+01
DAV:   4    -0.299422142181E+03    0.61392E+01   -0.13625E+01 13224   0.113E+02    0.105E+01
DAV:   5    -0.298980430766E+03    0.44171E+00   -0.41488E+00 15368   0.592E+01    0.841E+00
DAV:   6    -0.298553410958E+03    0.42702E+00   -0.11055E+00 14840   0.364E+01    0.526E+00
DAV:   7    -0.298367289961E+03    0.18612E+00   -0.48885E-01 15680   0.143E+01    0.317E+00
DAV:   8    -0.298276890463E+03    0.90399E-01   -0.30549E-01 15800   0.159E+01    0.601E-01
DAV:   9    -0.298298695357E+03   -0.21805E-01   -0.20315E-01 13440   0.878E+00    0.313E-01
DAV:  10    -0.298303685165E+03   -0.49898E-02   -0.53845E-02 15400   0.238E+00    0.479E-01
DAV:  11    -0.298304015079E+03   -0.32991E-03   -0.89700E-03 15288   0.117E+00    0.340E-01
DAV:  12    -0.298303715231E+03    0.29985E-03   -0.35551E-03 15472   0.233E+00    0.163E-01
DAV:  13    -0.298303561783E+03    0.15345E-03   -0.18406E-03 13584   0.159E+00    0.150E-01
DAV:  14    -0.298303480132E+03    0.81651E-04   -0.40573E-04 12376   0.527E-01    0.710E-02
DAV:  15    -0.298303456946E+03    0.23186E-04   -0.22150E-04 12720   0.265E-01    0.158E-02
DAV:  16    -0.298303449310E+03    0.76359E-05   -0.39238E-05  8624   0.153E-01    0.289E-03
DAV:  17    -0.298303440133E+03    0.91764E-05   -0.13587E-05  6848   0.103E-01    0.830E-03
DAV:  18    -0.298303439608E+03    0.52541E-06   -0.37108E-06  5392   0.740E-02
   1 F= -.29830344E+03 E0= -.29828168E+03  d E =-.435250E-01
```

This is critic2's table, with the atoms in order of atomic number. Volumes are in bohr³, each of 0.14818 Å³. The last column has the valence electrons in each basin, and the columns cp, ncp and mult, which label the sites, aren't used. Nor are Pop and Lap, the sums of the whole density and its Laplacian, which the cusps spoil.

```
* Integrated atomic properties
# Integrable properties 1 to 4
# Id   cp   ncp   Name  Z   mult     Volume            Pop             Lap          electrons
  1    1    1      Ca   20  --   9.25523149E+01  2.47258734E+01  1.00738872E+01  8.60429154E+00
  2    2    1      Ca   20  --   9.25523152E+01  2.47258734E+01  1.01783616E+01  8.60429154E+00
  3    3    2      Ni   28  --   9.45784317E+01  2.80131944E+01  6.05078417E+01  1.83753034E+01
  4    4    2      Ni   28  --   9.45788784E+01  2.80132024E+01 -6.48861584E+01  1.83753029E+01
  5    5    2      Ni   28  --   9.45781626E+01  2.80137494E+01 -4.78036929E+01  1.83752730E+01
  6    6    2      Ni   28  --   9.45785561E+01  2.80135841E+01 -6.48609520E+01  1.83753058E+01
  7    7    2      Ni   28  --   9.45787631E+01  2.80135883E+01  6.02426135E+01  1.83753015E+01
  8    8    2      Ni   28  --   9.45781578E+01  2.80129738E+01 -4.78556940E+01  1.83752720E+01
  9    9    3      Ni   28  --   9.94496561E+01  3.36530112E+01 -9.08175430E-01  1.84606336E+01
  10   10   3      Ni   28  --   9.94504767E+01  3.36495687E+01 -2.72374389E+00  1.84606341E+01
  11   11   3      Ni   28  --   9.94495739E+01  3.36461240E+01 -8.58739350E-01  1.84606290E+01
  12   12   4      Ni   28  --   8.63465730E+01  4.98677700E+01  1.31085867E+02  1.81514437E+01
  13   13   5      Sn   50  --   1.22309690E+02  4.89241424E+01 -1.66892364E-01  1.36315339E+01
  14   14   5      Sn   50  --   1.22309090E+02  4.89231204E+01 -1.04576944E+01  1.36314990E+01
  15   15   5      Sn   50  --   1.22309207E+02  4.89251034E+01 -1.01504447E+01  1.36315065E+01
  16   16   6      Sn   50  --   1.55574368E+02  9.01665338E+01 -1.41789709E+01  1.40372607E+01
  17   17   6      Sn   50  --   1.55575604E+02  9.02512814E+01 -1.42745889E+01  1.40372658E+01
  18   18   6      Sn   50  --   1.55575426E+02  9.02088448E+01  7.03717615E+00  1.40372412E+01
------------------------------------------------------------------------------------------------
  Sum                            1.97092524E+03  7.85747539E+02 -1.08311315E-09  2.83999989E+02
```

critic2 took 4.0 s, reading the grids included, with 16 threads (AMD EPYC).

The basins hold 284.000 of the cell's 284 valence electrons, and fill 292.06 of its 292.06 Å³. An atom's charge is the valence count that the calculation gives it, less the electrons N in its basin. Its radius is that of a sphere of the basin's volume.

| Site | Atoms | Fractional position | Valence | N | Charge (e) | Volume (Å³) | Radius (Å) |
| --- | --- | --- | --- | --- | --- | --- | --- |
| Ca | 2 | 0.000 0.667 0.333 | 10 | 8.604 | +1.396 | 13.71 | 1.48 |
| Ni1 | 6 | 0.500 0.172 0.337 | 18 | 18.375 | -0.375 | 14.02 | 1.50 |
| Ni2 | 3 | 0.000 0.672 0.000 | 18 | 18.461 | -0.461 | 14.74 | 1.52 |
| Ni3 | 1 | 0.500 0.000 0.000 | 18 | 18.151 | -0.151 | 12.80 | 1.45 |
| Sn1 | 3 | 0.000 0.791 0.791 | 14 | 13.632 | +0.368 | 18.12 | 1.63 |
| Sn2 | 3 | 0.500 0.501 0.000 | 14 | 14.037 | -0.037 | 23.05 | 1.77 |

For an error bar the charges were found again in r²SCAN with lighter settings: 500 eV, a 6×3×3 mesh, a grid of 60×128×128 points and no rVV10.

```
* Integrated atomic properties
# Integrable properties 1 to 4
# Id   cp   ncp   Name  Z   mult     Volume            Pop             Lap          electrons
  1    1    1      Ca   20  --   9.26735874E+01  1.82757827E+01 -8.18813968E+01  8.60538840E+00
  2    2    1      Ca   20  --   9.26735863E+01  1.82757827E+01 -8.18453344E+01  8.60538839E+00
  3    3    2      Ni   28  --   9.43567476E+01  4.26570869E+01  8.93699939E+01  1.83639209E+01
  4    4    2      Ni   28  --   9.43595386E+01  4.26467727E+01  6.28949411E+01  1.83639796E+01
  5    5    2      Ni   28  --   9.43663104E+01  4.26409184E+01 -5.83286377E+01  1.83641395E+01
  6    6    2      Ni   28  --   9.43564583E+01  4.26495988E+01  6.37734199E+01  1.83639070E+01
  7    7    2      Ni   28  --   9.43599586E+01  4.26393284E+01  8.91481784E+01  1.83639975E+01
  8    8    2      Ni   28  --   9.43661627E+01  4.26558505E+01 -5.84046543E+01  1.83641352E+01
  9    9    3      Ni   28  --   9.89812540E+01  4.80414918E+01  5.44675617E+01  1.84460769E+01
  10   10   3      Ni   28  --   9.89736548E+01  4.80527777E+01  8.56118915E+01  1.84459320E+01
  11   11   3      Ni   28  --   9.89799380E+01  4.80643523E+01  5.55988056E+01  1.84460552E+01
  12   12   4      Ni   28  --   8.65942478E+01  6.49078752E+01  1.30357864E+02  1.81551965E+01
  13   13   5      Sn   50  --   1.22418430E+02  5.43683204E+01 -2.57050235E+01  1.36439799E+01
  14   14   5      Sn   50  --   1.22412568E+02  5.43745539E+01  1.38337816E+01  1.36439033E+01
  15   15   5      Sn   50  --   1.22415854E+02  5.43619776E+01  1.44207714E+01  1.36439396E+01
  16   16   6      Sn   50  --   1.56208728E+02  1.17649246E+02 -1.77484014E+02  1.40599808E+01
  17   17   6      Sn   50  --   1.56211740E+02  1.17788999E+02 -1.76555287E+02  1.40600322E+01
  18   18   6      Sn   50  --   1.56216479E+02  1.17719131E+02  7.27138348E-01  1.40600825E+01
------------------------------------------------------------------------------------------------
  Sum                            1.97092524E+03  1.01776985E+03 -1.07134057E-09  2.84000035E+02
```

critic2 took 3.2 s, reading the grids included, with 16 threads (AMD EPYC).

The error bar is the size of the change in each element's mean. It covers the settings, but neither the functional nor the choice of how to divide space.

| Element | First run (e) | Lighter settings (e) | ± |
| --- | --- | --- | --- |
| Ca | +1.396 | +1.395 | 0.001 |
| Ni | -0.378 | -0.368 | 0.011 |
| Sn | +0.166 | +0.148 | 0.018 |

Hirshfeld's rule divides space otherwise. It shares the density at each point among the atoms in proportion to their free, neutral densities, and usually gives smaller charges. Here it was applied to the smooth valence density of the first run.

```
* Integrated atomic properties
# Integrable properties 1 to 4
# Id   cp   ncp   Name  Z   mult     Volume            Pop             Lap          electrons
  1    1    1      Ca   20  --   1.48271682E+02  2.59696597E+01  2.07203037E+00  9.84065105E+00
  2    2    1      Ca   20  --   1.48271737E+02  2.59696610E+01  2.07204183E+00  9.84065233E+00
  3    3    2      Ni   28  --   8.74703638E+01  2.78019534E+01 -7.28901387E-01  1.81352479E+01
  4    4    2      Ni   28  --   8.74704164E+01  2.78019651E+01 -7.37259438E-01  1.81352513E+01
  5    5    2      Ni   28  --   8.74704067E+01  2.78025396E+01 -7.41217453E-01  1.81352492E+01
  6    6    2      Ni   28  --   8.74703012E+01  2.78023369E+01 -7.37238961E-01  1.81352444E+01
  7    7    2      Ni   28  --   8.74703569E+01  2.78023487E+01 -7.28976309E-01  1.81352478E+01
  8    8    2      Ni   28  --   8.74703662E+01  2.78017641E+01 -7.41201384E-01  1.81352480E+01
  9    9    3      Ni   28  --   9.04589429E+01  3.33772042E+01 -9.14301833E-01  1.81581828E+01
  10   10   3      Ni   28  --   9.04588767E+01  3.33737581E+01 -9.05657138E-01  1.81581798E+01
  11   11   3      Ni   28  --   9.04589016E+01  3.33703181E+01 -9.14083192E-01  1.81581795E+01
  12   12   4      Ni   28  --   8.46004516E+01  4.98128831E+01 -8.11626629E-01  1.80766266E+01
  13   13   5      Sn   50  --   1.23294018E+02  4.90291348E+01  1.09265254E+00  1.37876264E+01
  14   14   5      Sn   50  --   1.23294069E+02  4.90281472E+01  1.09695009E+00  1.37876259E+01
  15   15   5      Sn   50  --   1.23294018E+02  4.90301248E+01  1.09698218E+00  1.37876281E+01
  16   16   6      Sn   50  --   1.41233436E+02  8.99488884E+01  1.79114724E-01  1.38643820E+01
  17   17   6      Sn   50  --   1.41233512E+02  9.00336339E+01  1.78517526E-01  1.38643849E+01
  18   18   6      Sn   50  --   1.41233390E+02  8.99912183E+01  1.72174465E-01  1.38643814E+01
------------------------------------------------------------------------------------------------
  Sum                            1.97092524E+03  7.85747539E+02  4.09213385E-10  2.83999989E+02
```

critic2 took 16.3 s, reading the grids included, with 16 threads (AMD EPYC).

| Element | Valence | Mean N | Hirshfeld charge (e) | Bader charge (e) |
| --- | --- | --- | --- | --- |
| Ca | 10 | 9.841 | +0.159 | +1.396 |
| Ni | 18 | 18.136 | -0.136 | -0.378 |
| Sn | 14 | 13.826 | +0.174 | +0.166 |

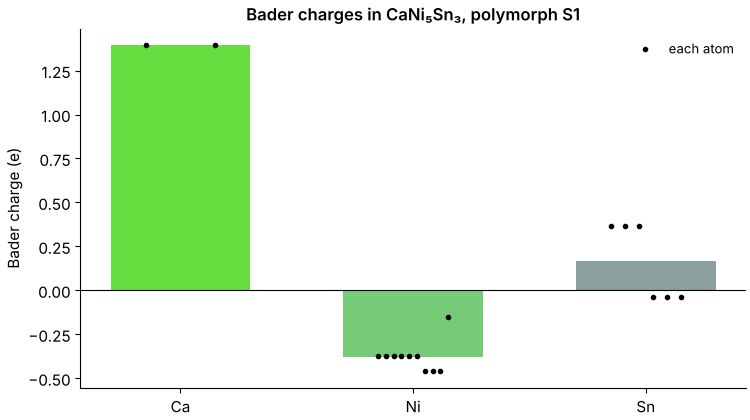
The Bader charge of each atom (dots) and each element's mean (bars).

Neighbours are pairs with no third atom in the sphere that they span, and within 1.2 times either atom's nearest distance, with each distance scaled by the two covalent radii. A contact with under a fifth of the density of the densest one between the same elements is left out, as is one whose line dips twice. Along each pair's straight line the density of all electrons was interpolated, and its least value found. That lies close to the bond critical point of an unbent bond. It is low where closed shells touch, and higher where electrons are shared. Its place divides the distance into two radii.

| Pair | Distance (Å) | In the cell | Least density (e/Å³) | First radius (Å) | Second radius (Å) |
| --- | --- | --- | --- | --- | --- |
| Ni1–Sn1 | 2.515 | 12 | 0.390 | 1.21 | 1.31 |
| Ni1–Sn2 | 2.543 | 6 | 0.367 | 1.22 | 1.32 |
| Ni2–Sn1 | 2.575 | 6 | 0.352 | 1.24 | 1.34 |
| Ni2–Sn2 | 2.603 | 6 | 0.349 | 1.25 | 1.35 |
| Ni1–Sn2 | 2.606 | 6 | 0.346 | 1.25 | 1.36 |
| Ni3–Sn1 | 2.814 | 6 | 0.245 | 1.35 | 1.46 |
| Ni1–Ni2 | 2.546 | 12 | 0.307 | 1.27 | 1.27 |
| Ni1–Ni1 | 2.558 | 3 | 0.290 | 1.28 | 1.28 |
| Ni1–Ni3 | 2.612 | 6 | 0.267 | 1.31 | 1.31 |
| Ni1–Ni1 | 2.666 | 3 | 0.270 | 1.33 | 1.33 |
| Ca–Ni2 | 3.013 | 6 | 0.119 | 1.39 | 1.63 |
| Ca–Ni1 | 3.313 | 12 | 0.089 | 1.46 | 1.86 |
| Ca–Sn2 | 3.332 | 12 | 0.095 | 1.43 | 1.90 |
| Ca–Sn1 | 3.672 | 6 | 0.069 | 1.51 | 2.17 |
| Ca–Ca | 4.200 | 2 | 0.042 | 2.10 | 2.10 |

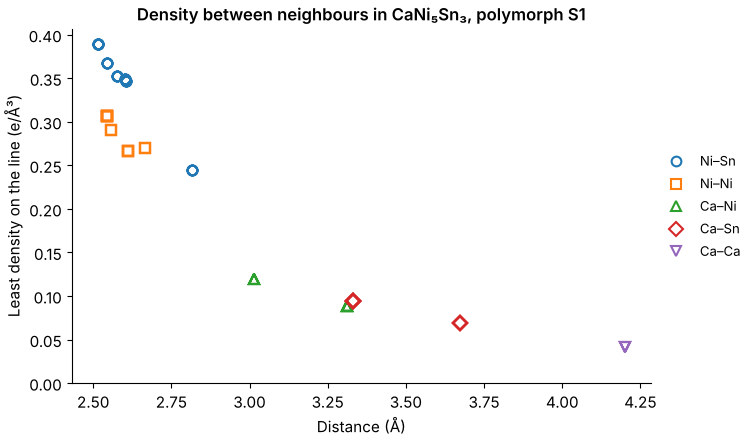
The least electron density on the straight line between each pair of neighbours, against their distance.

This is the density in e/Å³ along the densest contact of each pair of elements, against the share of the way from the first atom to the second.

| Share | Ni–Sn, 2.51 Å | Ni–Ni, 2.55 Å | Ca–Ni, 3.01 Å | Ca–Sn, 3.33 Å | Ca–Ca, 4.20 Å |
| --- | --- | --- | --- | --- | --- |
| 0.15 | 20.6 | 20 | 5.29 | 4.66 | 2.72 |
| 0.20 | 7.75 | 7.37 | 3.07 | 2.28 | 0.858 |
| 0.25 | 2.9 | 2.71 | 1.41 | 0.908 | 0.248 |
| 0.30 | 1.25 | 1.15 | 0.601 | 0.35 | 0.0874 |
| 0.35 | 0.677 | 0.603 | 0.268 | 0.156 | 0.05 |
| 0.40 | 0.468 | 0.401 | 0.151 | 0.101 | 0.0427 |
| 0.45 | 0.397 | 0.326 | 0.12 | 0.0965 | 0.042 |
| 0.50 | 0.395 | 0.307 | 0.127 | 0.115 | 0.0422 |
| 0.55 | 0.448 | 0.325 | 0.158 | 0.149 | 0.042 |
| 0.60 | 0.59 | 0.399 | 0.212 | 0.203 | 0.0427 |
| 0.65 | 0.965 | 0.6 | 0.316 | 0.3 | 0.05 |
| 0.70 | 2 | 1.14 | 0.563 | 0.521 | 0.0874 |
| 0.75 | 4.88 | 2.69 | 1.27 | 1.2 | 0.248 |
| 0.80 | 12.2 | 7.34 | 3.62 | 3.7 | 0.858 |
| 0.85 | 24.4 | 19.9 | 11.9 | 12.5 | 2.72 |

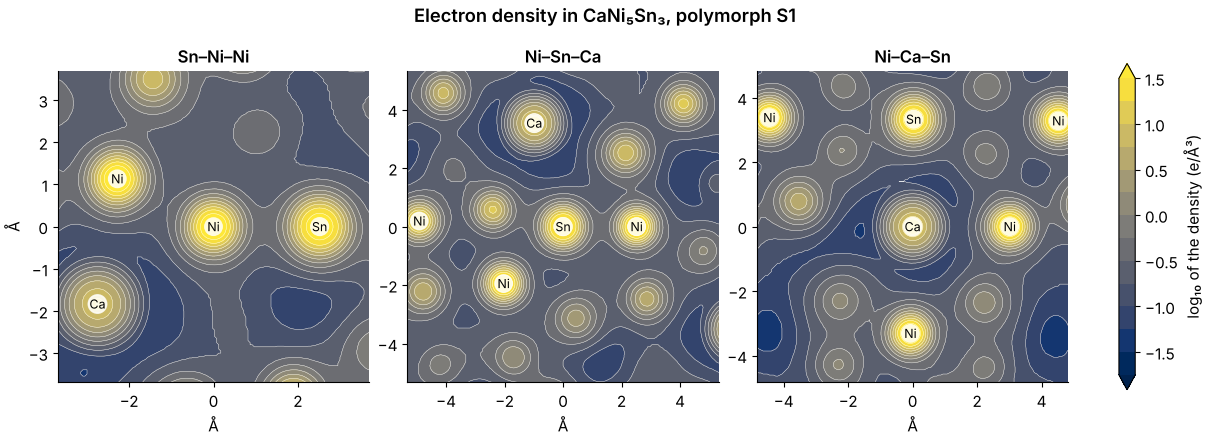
The density of all electrons in planes through Sn–Ni–Ni, Ni–Sn–Ca and Ni–Ca–Sn, with contours a quarter of a decade apart. Atoms within 0.35 Å of a plane are labelled.

The electron localisation function, ELF, is near 1 where electrons pair, 0.5 in a uniform gas, and near 0 between closed shells. It was found from the smooth valence orbitals on a grid of 28×54×54 points, so it is only qualitative near a nucleus, and means nothing inside the cores. These are its values along the same lines.

| Share | Ni–Sn | Ni–Ni | Ca–Ni | Ca–Sn | Ca–Ca |
| --- | --- | --- | --- | --- | --- |
| 0.25 | 0.32 | 0.32 | 0.81 | 0.75 | 0.30 |
| 0.30 | 0.23 | 0.22 | 0.56 | 0.38 | 0.04 |
| 0.35 | 0.19 | 0.17 | 0.20 | 0.08 | 0.02 |
| 0.40 | 0.21 | 0.19 | 0.06 | 0.04 | 0.04 |
| 0.45 | 0.30 | 0.25 | 0.07 | 0.11 | 0.07 |
| 0.50 | 0.35 | 0.28 | 0.16 | 0.29 | 0.08 |
| 0.55 | 0.34 | 0.24 | 0.24 | 0.42 | 0.07 |
| 0.60 | 0.35 | 0.19 | 0.25 | 0.40 | 0.04 |
| 0.65 | 0.35 | 0.17 | 0.21 | 0.33 | 0.02 |
| 0.70 | 0.27 | 0.21 | 0.21 | 0.33 | 0.04 |
| 0.75 | 0.14 | 0.31 | 0.26 | 0.31 | 0.30 |

| Pair | Mean ELF where the density is least |
| --- | --- |
| Ni–Sn | 0.34 |
| Ni–Ni | 0.27 |
| Ca–Ni | 0.08 |
| Ca–Sn | 0.06 |
| Ca–Ca | 0.06 |

Its maxima above 0.6 that lie over 0.45 Å from every nucleus mark bonding pairs, lone pairs, or the closed outer shell of an anion or a cation. One this close to a heavy atom can lie inside its core. In a void with almost no density the function is unreliable. This is the highest beside each site.

| Nearest site | ELF | Fractional position | Distance (Å) | Next nearest | Its distance (Å) |
| --- | --- | --- | --- | --- | --- |
| Ca | 0.87 | 0.000 0.352 0.741 | 0.60 | Ni2 | 2.64 |

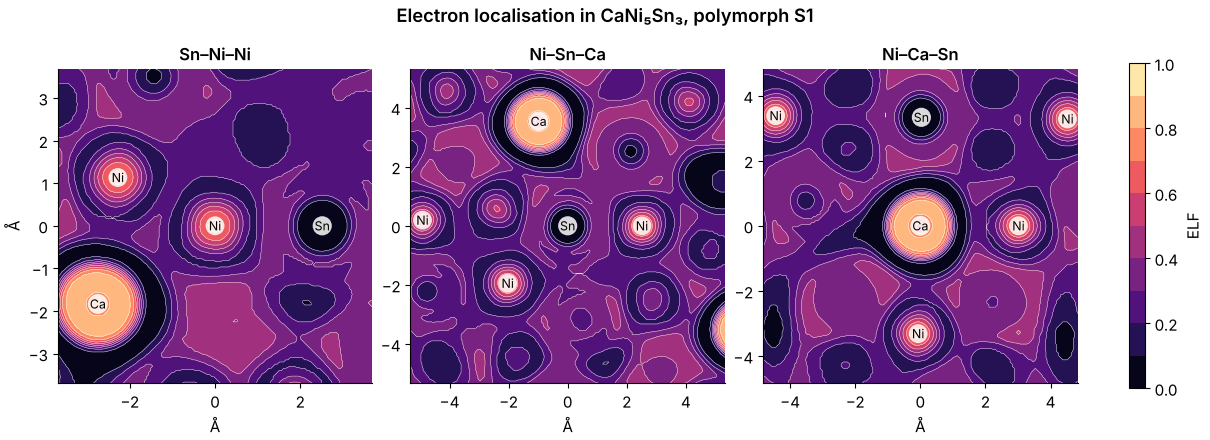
The electron localisation function of the valence electrons in planes through Sn–Ni–Ni, Ni–Sn–Ca and Ni–Ca–Sn. Atoms within 0.35 Å of a plane are labelled, and values inside their cores mean nothing. Any specks or ragged edges where the density is low are numerical noise.

VASP averages an electron's electrostatic energy in the smooth density over a small sphere round each nucleus. Between atoms of one element, a lower energy tends to bind the core electrons more tightly. It isn't a core level, which also feels exchange and correlation, and the true shape of the atom's own shells inside its sphere. So calculated core levels can split by more or less. These are VASP's values in eV, with the atoms in order of atomic number.

```
 average (electrostatic) potential at core
       1 -96.8433       2 -96.8433       3 -85.8444       4 -85.8445       5 -85.8446
       6 -85.8445       7 -85.8446       8 -85.8444       9 -85.7044      10 -85.7045
      11 -85.7046      12 -85.6180      13 -78.8336      14 -78.8337      15 -78.8335
      16 -78.5517      17 -78.5518      18 -78.5517
```

| Site | Energy at the core (eV) | Below the element's mean (eV) | Madelung potential of the Bader charges (V) |
| --- | --- | --- | --- |
| Ca | -96.843 | 0.00 | -8.21 |
| Ni1 | -85.844 | +0.06 | +1.65 |
| Ni2 | -85.705 | -0.08 | +3.01 |
| Ni3 | -85.618 | -0.16 | -2.43 |
| Sn1 | -78.834 | +0.14 | -5.47 |
| Sn2 | -78.552 | -0.14 | +0.51 |

The Madelung potentials are Ewald sums over point charges at the other nuclei. A higher one binds electrons more tightly, but it leaves out the atom's own charge and the shapes of its neighbours, so it need not follow small shifts. Their energy, E = ½ Σ qV, is -1.02 eV per atom with the Bader charges.
